# Fermi surface and conduction: NaFeCuO2, polymorph S1

The bands are VASP's, in r²SCAN, with a Hubbard U where the polymorph has one.

The nominal charges in NaFeCuO2 are Na +1, Fe +2, Cu +1 and O -2.

## Fermi surface and conduction of NaFeCuO2 (S1)

The values are those of state S107, which stands for the polymorph.

The cell, in Å, is the one relaxed in r²SCAN+rVV10, with 60 atoms. Tensors are in its Cartesian frame.

```
    3.0059     0.0000     0.0000
   -1.4875    15.2873     0.0000
   -0.0007    -3.8173    15.2272
```

The density was found in r²SCAN+U, in VASP, with plane waves to 500 eV on an 11×3×2 mesh. 12 atoms start with a moment (opposed, as in the lowest of the calculated orders), and on the density's mesh the cell ends with 19.38 μB. The moments are kept fully ordered at every temperature. U − J is 2.7 eV on Fe, as fixed by matching HSE06's moment in this compound. The levels were then calculated on an 18×4×4 mesh, at 148 distinct points, and BoltzTraP2's Fourier series carried them to a 165×33×33 one. All that took 11774 s on 60 CPUs (AMD EPYC). These are the levels of the 8 bands that come nearest to the Fermi level, in eV from VASP's value of it, at the 120 points where one is nearest.

| k | Band 285↑ | Band 264↓ | Band 265↓ | Band 266↓ | Band 267↓ | Band 268↓ | Band 269↓ | Band 270↓ |
| --- | --- | --- | --- | --- | --- | --- | --- | --- |
| (0.5, 0, 0.25) | 0.000 | −0.662 | −0.039 | 0.009 | 0.100 | 0.284 | 0.316 | 0.388 |
| (0.5, 0.25, 0.25) | 0.000 | −0.662 | −0.039 | 0.009 | 0.100 | 0.284 | 0.316 | 0.388 |
| (0.5, 0.5, 0.25) | 0.000 | −0.662 | −0.039 | 0.009 | 0.100 | 0.284 | 0.316 | 0.388 |
| (0.5, −0.25, 0.25) | 0.000 | −0.662 | −0.039 | 0.009 | 0.100 | 0.284 | 0.316 | 0.388 |
| (−0.111, 0, 0.25) | −0.918 | −1.154 | −0.930 | −0.685 | −0.446 | 0.001 | 0.129 | 0.185 |
| (0.111, 0.5, 0.25) | −0.925 | −1.153 | −0.937 | −0.686 | −0.451 | −0.001 | 0.131 | 0.184 |
| (0.111, 0, 0) | −0.907 | −1.073 | −0.913 | −0.878 | −0.443 | 0.002 | 0.116 | 0.179 |
| (−0.444, 0.25, 0.25) | 0.012 | −0.334 | −0.002 | 0.054 | 0.115 | 0.263 | 0.354 | 0.403 |
| (−0.111, 0.5, 0.25) | −0.927 | −1.152 | −0.940 | −0.687 | −0.449 | 0.002 | 0.132 | 0.183 |
| (0.111, −0.25, 0.25) | −0.919 | −1.154 | −0.930 | −0.685 | −0.449 | −0.002 | 0.129 | 0.185 |
| (0.444, −0.25, 0.25) | 0.012 | −0.334 | −0.002 | 0.053 | 0.115 | 0.264 | 0.353 | 0.402 |
| (−0.111, −0.25, 0.25) | −0.921 | −1.153 | −0.932 | −0.686 | −0.451 | −0.002 | 0.130 | 0.185 |
| (−0.444, 0, 0.25) | 0.011 | −0.334 | −0.003 | 0.053 | 0.115 | 0.264 | 0.354 | 0.401 |
| (0.056, 0.25, 0.25) | −1.142 | −1.238 | −1.148 | −0.838 | −0.577 | −0.158 | −0.003 | 0.046 |
| (−0.056, 0.25, 0.25) | −1.141 | −1.237 | −1.148 | −0.838 | −0.575 | −0.157 | −0.003 | 0.047 |
| (−0.111, 0.25, 0) | −0.910 | −1.073 | −0.916 | −0.879 | −0.442 | 0.004 | 0.117 | 0.178 |
| (0.111, 0, 0.25) | −0.920 | −1.154 | −0.932 | −0.685 | −0.444 | 0.004 | 0.129 | 0.185 |
| (0.111, 0.25, 0.25) | −0.927 | −1.152 | −0.940 | −0.686 | −0.445 | 0.004 | 0.132 | 0.183 |
| (0.444, 0.5, 0.25) | 0.011 | −0.334 | −0.004 | 0.052 | 0.116 | 0.265 | 0.354 | 0.400 |
| (0.444, 0, 0.25) | 0.011 | −0.335 | −0.005 | 0.054 | 0.117 | 0.262 | 0.356 | 0.401 |
| (−0.111, 0.25, 0.25) | −0.924 | −1.152 | −0.937 | −0.686 | −0.443 | 0.005 | 0.131 | 0.184 |
| (0.056, 0.5, 0.25) | −1.141 | −1.242 | −1.142 | −0.838 | −0.585 | −0.161 | −0.005 | 0.045 |
| (−0.444, 0.5, 0.25) | 0.011 | −0.335 | −0.005 | 0.054 | 0.116 | 0.261 | 0.357 | 0.400 |
| (−0.056, 0.5, 0.25) | −1.142 | −1.242 | −1.145 | −0.838 | −0.584 | −0.160 | −0.005 | 0.045 |
| (0.056, 0.25, 0.5) | −1.148 | −1.261 | −1.157 | −0.644 | −0.626 | −0.154 | −0.056 | 0.005 |
| (−0.056, 0.25, 0.5) | −1.147 | −1.260 | −1.158 | −0.643 | −0.624 | −0.154 | −0.056 | 0.005 |
| (0.056, 0.5, 0.5) | −1.149 | −1.262 | −1.156 | −0.649 | −0.630 | −0.155 | −0.056 | 0.005 |
| (0, 0, 0.25) | −1.223 | −1.345 | −1.212 | −0.896 | −0.627 | −0.225 | −0.063 | −0.006 |
| (0.056, 0, 0.25) | −1.135 | −1.236 | −1.141 | −0.836 | −0.576 | −0.159 | −0.006 | 0.048 |
| (−0.056, 0, 0.25) | −1.134 | −1.236 | −1.138 | −0.836 | −0.577 | −0.160 | −0.006 | 0.048 |
| (−0.444, −0.25, 0.25) | 0.011 | −0.335 | −0.006 | 0.052 | 0.117 | 0.262 | 0.357 | 0.398 |
| (0.056, 0, 0.5) | −1.145 | −1.259 | −1.158 | −0.640 | −0.620 | −0.152 | −0.055 | 0.006 |
| (0.5, 0, 0) | −0.007 | −0.662 | −0.034 | 0.051 | 0.137 | 0.208 | 0.233 | 0.390 |
| (0.111, 0.25, 0) | −0.915 | −1.073 | −0.919 | −0.880 | −0.442 | 0.007 | 0.117 | 0.178 |
| (0.5, 0.25, 0) | −0.007 | −0.662 | −0.034 | 0.051 | 0.137 | 0.208 | 0.233 | 0.390 |
| (0.056, 0.5, 0) | −1.106 | −1.229 | −1.084 | −1.000 | −0.569 | −0.156 | −0.007 | 0.038 |
| (0.5, 0.5, 0) | −0.007 | −0.662 | −0.034 | 0.051 | 0.137 | 0.208 | 0.233 | 0.390 |
| (0, 0.25, 0.25) | −1.226 | −1.353 | −1.216 | −0.898 | −0.626 | −0.223 | −0.060 | −0.007 |
| (0.444, 0.25, 0.25) | 0.011 | −0.335 | −0.007 | 0.052 | 0.118 | 0.263 | 0.357 | 0.398 |
| (0.5, 0, 0.5) | 0.007 | −0.663 | −0.047 | −0.018 | 0.084 | 0.377 | 0.383 | 0.413 |
| (0.5, 0.25, 0.5) | 0.007 | −0.663 | −0.047 | −0.018 | 0.083 | 0.377 | 0.383 | 0.412 |
| (0.5, 0.5, 0.5) | 0.007 | −0.663 | −0.047 | −0.018 | 0.083 | 0.377 | 0.383 | 0.412 |
| (0.056, −0.25, 0.25) | −1.134 | −1.240 | −1.135 | −0.836 | −0.584 | −0.163 | −0.008 | 0.047 |
| (−0.056, −0.25, 0.25) | −1.135 | −1.241 | −1.136 | −0.837 | −0.586 | −0.163 | −0.008 | 0.046 |
| (0.333, 0, 0) | −0.009 | −0.136 | −0.025 | 0.164 | 0.198 | 0.396 | 0.446 | 0.464 |
| (0.056, 0.25, 0) | −1.104 | −1.225 | −1.079 | −1.001 | −0.569 | −0.158 | −0.009 | 0.038 |
| (−0.333, 0.25, 0) | −0.009 | −0.136 | −0.024 | 0.164 | 0.197 | 0.396 | 0.446 | 0.466 |
| (0.111, 0.5, 0) | −0.918 | −1.073 | −0.922 | −0.881 | −0.442 | 0.009 | 0.118 | 0.177 |
| (0, −0.25, 0.25) | −1.221 | −1.349 | −1.206 | −0.896 | −0.637 | −0.228 | −0.065 | −0.009 |
| (0.444, 0, 0.5) | 0.009 | −0.334 | −0.019 | 0.048 | 0.084 | 0.357 | 0.396 | 0.428 |
| (0.444, 0.25, 0.5) | 0.009 | −0.334 | −0.020 | 0.046 | 0.084 | 0.356 | 0.396 | 0.428 |
| (−0.444, 0.25, 0.5) | 0.009 | −0.334 | −0.018 | 0.049 | 0.084 | 0.358 | 0.396 | 0.427 |
| (0.111, 0.5, 0.5) | −0.925 | −1.202 | −0.936 | −0.501 | −0.450 | 0.009 | 0.094 | 0.153 |
| (0.444, 0.5, 0.5) | 0.009 | −0.334 | −0.019 | 0.047 | 0.084 | 0.357 | 0.396 | 0.428 |
| (0.444, 0.25, 0) | 0.013 | −0.335 | 0.010 | 0.073 | 0.136 | 0.238 | 0.263 | 0.399 |
| (−0.056, 0.25, 0) | −1.103 | −1.223 | −1.077 | −1.001 | −0.569 | −0.159 | −0.010 | 0.038 |
| (0, 0.5, 0.25) | −1.223 | −1.357 | −1.210 | −0.898 | −0.636 | −0.226 | −0.063 | −0.010 |
| (0.333, 0.25, 0) | −0.011 | −0.137 | −0.031 | 0.164 | 0.203 | 0.397 | 0.444 | 0.459 |
| (0.333, 0.5, 0) | −0.011 | −0.137 | −0.029 | 0.164 | 0.202 | 0.397 | 0.444 | 0.460 |
| (0.111, 0.25, 0.5) | −0.924 | −1.202 | −0.935 | −0.498 | −0.449 | 0.011 | 0.093 | 0.154 |
| (0.056, 0, 0) | −1.100 | −1.220 | −1.072 | −1.002 | −0.570 | −0.161 | −0.012 | 0.038 |
| (0.444, 0.5, 0) | 0.014 | −0.335 | 0.012 | 0.072 | 0.136 | 0.238 | 0.263 | 0.401 |
| (−0.111, 0.25, 0.5) | −0.923 | −1.203 | −0.934 | −0.494 | −0.449 | 0.012 | 0.093 | 0.155 |
| (0.444, 0, 0) | 0.014 | −0.334 | 0.013 | 0.072 | 0.136 | 0.238 | 0.263 | 0.402 |
| (0.111, 0, 0.5) | −0.921 | −1.204 | −0.933 | −0.490 | −0.448 | 0.013 | 0.093 | 0.155 |
| (−0.444, 0.25, 0) | 0.014 | −0.334 | 0.016 | 0.071 | 0.135 | 0.237 | 0.262 | 0.404 |
| (0, 0.5, 0) | −1.176 | −1.372 | −1.148 | −1.035 | −0.617 | −0.222 | −0.062 | −0.014 |
| (0, 0.25, 0) | −1.175 | −1.364 | −1.145 | −1.036 | −0.617 | −0.225 | −0.064 | −0.015 |
| (0, 0, 0) | −1.174 | −1.356 | −1.140 | −1.037 | −0.617 | −0.227 | −0.066 | −0.016 |
| (0.389, 0, 0.5) | 0.197 | 0.020 | 0.105 | 0.198 | 0.236 | 0.378 | 0.430 | 0.441 |
| (0.389, 0.25, 0.5) | 0.196 | 0.020 | 0.106 | 0.190 | 0.238 | 0.378 | 0.427 | 0.441 |
| (−0.389, 0.25, 0.5) | 0.198 | 0.020 | 0.104 | 0.202 | 0.235 | 0.378 | 0.432 | 0.441 |
| (0.389, 0.5, 0.5) | 0.197 | 0.020 | 0.105 | 0.194 | 0.237 | 0.378 | 0.428 | 0.441 |
| (−0.222, 0, 0.25) | −0.466 | −0.872 | −0.473 | −0.185 | −0.021 | 0.313 | 0.366 | 0.397 |
| (0.222, −0.25, 0.25) | −0.466 | −0.872 | −0.473 | −0.184 | −0.021 | 0.313 | 0.366 | 0.397 |
| (0.222, 0.25, 0) | −0.464 | −0.731 | −0.493 | −0.384 | −0.039 | 0.324 | 0.349 | 0.393 |
| (0.222, 0.5, 0) | −0.464 | −0.731 | −0.493 | −0.385 | −0.039 | 0.324 | 0.349 | 0.394 |
| (0.222, 0, 0.25) | −0.467 | −0.871 | −0.474 | −0.185 | −0.022 | 0.313 | 0.369 | 0.398 |
| (0.222, 0.25, 0.25) | −0.468 | −0.871 | −0.475 | −0.185 | −0.022 | 0.313 | 0.373 | 0.394 |
| (−0.222, 0.25, 0.25) | −0.468 | −0.871 | −0.474 | −0.186 | −0.022 | 0.313 | 0.370 | 0.398 |
| (0.222, 0.5, 0.25) | −0.467 | −0.872 | −0.475 | −0.184 | −0.022 | 0.313 | 0.369 | 0.393 |
| (−0.222, 0.5, 0.25) | −0.468 | −0.871 | −0.476 | −0.186 | −0.022 | 0.313 | 0.372 | 0.394 |
| (−0.222, −0.25, 0.25) | −0.467 | −0.871 | −0.475 | −0.185 | −0.022 | 0.313 | 0.368 | 0.394 |
| (0, 0.5, 0.5) | −1.249 | −1.335 | −1.244 | −0.723 | −0.687 | −0.222 | −0.111 | −0.056 |
| (0.222, 0, 0) | −0.461 | −0.732 | −0.492 | −0.383 | −0.038 | 0.323 | 0.351 | 0.385 |
| (−0.222, 0.25, 0) | −0.462 | −0.732 | −0.492 | −0.383 | −0.038 | 0.323 | 0.351 | 0.386 |
| (0.389, 0.25, 0.25) | 0.207 | 0.025 | 0.114 | 0.206 | 0.274 | 0.335 | 0.417 | 0.448 |
| (0.389, 0.5, 0.25) | 0.207 | 0.026 | 0.119 | 0.208 | 0.268 | 0.336 | 0.420 | 0.445 |
| (−0.389, 0.5, 0.25) | 0.207 | 0.026 | 0.113 | 0.206 | 0.276 | 0.336 | 0.420 | 0.447 |
| (−0.389, −0.25, 0.25) | 0.207 | 0.026 | 0.117 | 0.206 | 0.271 | 0.335 | 0.418 | 0.448 |
| (0, 0.25, 0.5) | −1.251 | −1.331 | −1.250 | −0.720 | −0.679 | −0.221 | −0.111 | −0.055 |
| (0.389, 0, 0.25) | 0.208 | 0.027 | 0.113 | 0.208 | 0.276 | 0.337 | 0.423 | 0.444 |
| (−0.389, 0, 0.25) | 0.208 | 0.028 | 0.119 | 0.209 | 0.268 | 0.337 | 0.424 | 0.441 |
| (0.389, −0.25, 0.25) | 0.208 | 0.028 | 0.117 | 0.210 | 0.271 | 0.338 | 0.429 | 0.437 |
| (−0.389, 0.25, 0.25) | 0.208 | 0.029 | 0.115 | 0.209 | 0.273 | 0.338 | 0.428 | 0.438 |
| (0, 0, 0.5) | −1.252 | −1.327 | −1.256 | −0.718 | −0.671 | −0.219 | −0.110 | −0.054 |
| (0.333, −0.25, 0.25) | −0.033 | −0.223 | −0.051 | 0.171 | 0.229 | 0.368 | 0.459 | 0.506 |
| (0.278, 0, 0) | −0.252 | −0.456 | −0.261 | −0.034 | 0.199 | 0.240 | 0.309 | 0.481 |
| (0.389, 0.25, 0) | 0.218 | 0.034 | 0.115 | 0.197 | 0.321 | 0.357 | 0.389 | 0.447 |
| (−0.278, 0.25, 0) | −0.252 | −0.456 | −0.261 | −0.034 | 0.199 | 0.240 | 0.309 | 0.481 |
| (0.333, 0, 0.25) | −0.034 | −0.225 | −0.052 | 0.171 | 0.233 | 0.367 | 0.461 | 0.506 |
| (−0.333, 0, 0.25) | −0.034 | −0.222 | −0.052 | 0.171 | 0.228 | 0.367 | 0.459 | 0.506 |
| (−0.333, 0.25, 0.25) | −0.034 | −0.224 | −0.052 | 0.171 | 0.231 | 0.368 | 0.460 | 0.506 |
| (0.333, 0.5, 0.25) | −0.034 | −0.224 | −0.053 | 0.171 | 0.228 | 0.366 | 0.461 | 0.508 |
| (0.278, 0.25, 0) | −0.253 | −0.456 | −0.263 | −0.035 | 0.201 | 0.242 | 0.306 | 0.481 |
| (0.278, 0.5, 0) | −0.253 | −0.456 | −0.262 | −0.035 | 0.201 | 0.242 | 0.306 | 0.481 |
| (0.389, 0.5, 0) | 0.218 | 0.035 | 0.117 | 0.197 | 0.322 | 0.357 | 0.390 | 0.446 |
| (0.333, 0.25, 0.25) | −0.035 | −0.225 | −0.054 | 0.170 | 0.232 | 0.365 | 0.463 | 0.509 |
| (−0.333, 0.5, 0.25) | −0.035 | −0.224 | −0.054 | 0.170 | 0.233 | 0.365 | 0.462 | 0.508 |
| (−0.333, −0.25, 0.25) | −0.035 | −0.223 | −0.054 | 0.170 | 0.229 | 0.365 | 0.461 | 0.508 |
| (0.389, 0, 0) | 0.219 | 0.036 | 0.119 | 0.197 | 0.322 | 0.358 | 0.391 | 0.445 |
| (−0.389, 0.25, 0) | 0.219 | 0.038 | 0.120 | 0.197 | 0.322 | 0.358 | 0.391 | 0.444 |
| (0.333, 0, 0.5) | −0.045 | −0.304 | −0.056 | 0.198 | 0.250 | 0.360 | 0.424 | 0.475 |
| (0.333, 0.25, 0.5) | −0.045 | −0.304 | −0.058 | 0.198 | 0.248 | 0.359 | 0.423 | 0.481 |
| (−0.333, 0.25, 0.5) | −0.045 | −0.304 | −0.056 | 0.198 | 0.251 | 0.360 | 0.424 | 0.474 |
| (0.333, 0.5, 0.5) | −0.045 | −0.304 | −0.058 | 0.198 | 0.248 | 0.360 | 0.423 | 0.479 |
| (0.222, 0, 0.5) | −0.469 | −0.959 | −0.471 | −0.080 | 0.101 | 0.332 | 0.353 | 0.411 |
| (−0.222, 0.25, 0.5) | −0.469 | −0.959 | −0.472 | −0.080 | 0.101 | 0.332 | 0.353 | 0.410 |
| (0.167, 0.5, 0.5) | −0.689 | −1.121 | −0.698 | −0.311 | −0.197 | 0.208 | 0.286 | 0.337 |
| (0.167, 0.25, 0.5) | −0.689 | −1.122 | −0.698 | −0.310 | −0.197 | 0.209 | 0.285 | 0.337 |

For the density VASP printed:

```
       N       E                     dE             d eps       ncg     rms          rms(c)
DAV:   1     0.148404074343E+05    0.14840E+05   -0.21617E+05 52800   0.293E+03
DAV:   2     0.344129431399E+04   -0.11399E+05   -0.10701E+05 58170   0.116E+03
DAV:   3     0.816572166747E+02   -0.33596E+04   -0.31608E+04 84660   0.774E+02
DAV:   4    -0.636429702493E+03   -0.71809E+03   -0.64485E+03 92070   0.432E+02
DAV:   5    -0.795068476638E+03   -0.15864E+03   -0.14707E+03 92430   0.282E+02
DAV:   6    -0.830437166724E+03   -0.35369E+02   -0.34012E+02 93570   0.123E+02    0.826E+01
DAV:   7    -0.576314500530E+03    0.25412E+03   -0.48885E+02 85800   0.241E+02    0.478E+01
DAV:   8    -0.568713663617E+03    0.76008E+01   -0.17030E+02 90480   0.140E+02    0.419E+01
DAV:   9    -0.564933740944E+03    0.37799E+01   -0.51183E+01 90285   0.716E+01    0.317E+01
DAV:  10    -0.565547621388E+03   -0.61388E+00   -0.16283E+01 91005   0.407E+01    0.282E+01
DAV:  11    -0.566352011233E+03   -0.80439E+00   -0.58797E+00 86070   0.427E+01    0.208E+01
DAV:  12    -0.565911517478E+03    0.44049E+00   -0.43845E+00 85125   0.265E+01    0.119E+01
DAV:  13    -0.566111429768E+03   -0.19991E+00   -0.16008E+00 92340   0.141E+01    0.792E+00
DAV:  14    -0.566257070860E+03   -0.14564E+00   -0.82569E-01 82170   0.145E+01    0.453E+00
DAV:  15    -0.566303502997E+03   -0.46432E-01   -0.36757E-01 89040   0.565E+00    0.195E+00
DAV:  16    -0.566301669254E+03    0.18337E-02   -0.12675E-01 87210   0.566E+00    0.131E+00
DAV:  17    -0.566301226351E+03    0.44290E-03   -0.38985E-02 89250   0.233E+00    0.960E-01
DAV:  18    -0.566299950159E+03    0.12762E-02   -0.12903E-02 90000   0.149E+00    0.606E-01
DAV:  19    -0.566300597244E+03   -0.64709E-03   -0.12328E-02 85275   0.152E+00    0.335E-01
DAV:  20    -0.566301675146E+03   -0.10779E-02   -0.41938E-03 85035   0.620E-01    0.257E-01
DAV:  21    -0.566303291846E+03   -0.16167E-02   -0.19324E-03 51735   0.410E-01    0.277E-01
DAV:  22    -0.566303683354E+03   -0.39151E-03   -0.36972E-04 45285   0.179E-01    0.277E-01
DAV:  23    -0.566304398776E+03   -0.71542E-03   -0.31686E-04 38070   0.202E-01    0.286E-01
DAV:  24    -0.566304961476E+03   -0.56270E-03   -0.30399E-04 41835   0.199E-01    0.280E-01
DAV:  25    -0.566308735215E+03   -0.37737E-02   -0.88303E-03 72930   0.147E+00    0.251E-01
DAV:  26    -0.566310015869E+03   -0.12807E-02   -0.79807E-03 83640   0.130E+00    0.121E-01
DAV:  27    -0.566310179656E+03   -0.16379E-03   -0.24598E-03 79050   0.413E-01    0.129E-01
DAV:  28    -0.566310237996E+03   -0.58340E-04   -0.13147E-04 39450   0.188E-01    0.108E-01
DAV:  29    -0.566310642806E+03   -0.40481E-03   -0.11517E-03 56565   0.700E-01    0.707E-02
DAV:  30    -0.566310862418E+03   -0.21961E-03   -0.16637E-03 66150   0.452E-01    0.603E-02
DAV:  31    -0.566310914749E+03   -0.52331E-04   -0.51085E-04 51420   0.122E-01    0.518E-02
DAV:  32    -0.566310931173E+03   -0.16424E-04   -0.60893E-05 29580   0.122E-01    0.461E-02
DAV:  33    -0.566310977613E+03   -0.46440E-04   -0.25132E-04 40845   0.302E-01    0.426E-02
DAV:  34    -0.566311000090E+03   -0.22477E-04   -0.19838E-04 37785   0.134E-01    0.158E-02
DAV:  35    -0.566311024184E+03   -0.24094E-04   -0.19205E-04 37125   0.948E-02    0.128E-02
DAV:  36    -0.566311033146E+03   -0.89619E-05   -0.47468E-05 29580   0.781E-02
   1 F= -.56631103E+03 E0= -.56628800E+03  d E =-.460625E-01  mag=    19.3755
```

### The Fermi surface

Counting the electrons on the fine mesh at 300 K puts the Fermi level +24 meV from VASP's. The sheets are:

| Band | Share of the zone filled | States per eV and cell | Speed (10⁶ m/s) | Width (eV) |
| --- | --- | --- | --- | --- |
| 284↑ | 0.908 | 0.622 | 0.48 | 1.50 |
| 285↑ | 0.784 | 1.41 | 0.26 | 1.47 |
| 286↑ | 0.507 | 0.454 | 0.33 | 1.31 |
| 287↑ | 0.402 | 0.370 | 0.54 | 1.07 |
| 288↑ | 0.075 | 0.496 | 0.39 | 0.71 |
| 264↓ | 0.964 | 0.809 | 0.24 | 1.41 |
| 265↓ | 0.829 | 1.52 | 0.20 | 1.38 |
| 266↓ | 0.583 | 1.48 | 0.25 | 1.25 |
| 267↓ | 0.459 | 0.649 | 0.32 | 1.01 |
| 268↓ | 0.233 | 0.598 | 0.24 | 0.62 |
| 269↓ | 0.146 | 0.915 | 0.17 | 0.57 |
| 270↓ | 0.092 | 1.16 | 0.13 | 0.57 |
| 271↓ | 0.016 | 0.476 | 0.10 | 0.52 |

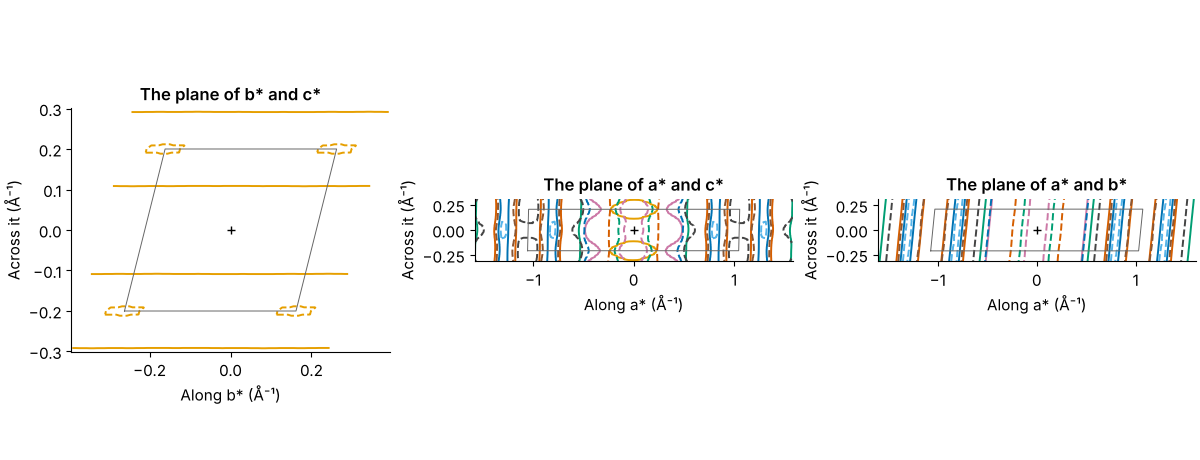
The Fermi surface of NaFeCuO2 (S1), cut by three planes through Γ, which the cross marks. The grey outline is one cell of the reciprocal lattice, whose a*, b* and c* lie along the Cartesian directions (1.00, 0.10, 0.02), (0.00, 0.97, 0.24) and (0.00, 0.00, 1.00). Colours tell neighbouring bands apart, and repeat. Dashed lines are those of spin ↓, the minority.

### Conduction

With one time τ between collisions, σ/τ = e² ∑ vv (−∂f/∂E) over a unit volume. At 300 K, in 10¹⁹ S/(m s), it is:

```
   15.156     0.000     0.000
    0.000     0.210    -0.828
    0.000    -0.828     3.308
```

Each principal value gives a plasma energy ħ√(σ/τε₀). With one free path λ instead, σ/λ is the same sum with each term over its speed. In 10¹⁴ S/m² it is:

```
    4.715     0.000     0.000
    0.000     0.057    -0.218
    0.000    -0.218     0.876
```

13 bands cross the Fermi level, with 0.18 states per eV and atom and a root mean square speed of 0.27×10⁶ m/s. The unscreened plasma energies along the principal axes are 0.038, 1.3 and 2.7 eV. The product of the resistivity and the free path is 53×10⁻¹⁶ Ω m², the inverse of the mean σ/λ, which is for grains side by side.

| T (K) | Fermi level (meV) | States per eV and atom | σ/τ (S/(m s)) | σ/τ on the coarser mesh | S (μV/K) | S on the coarser mesh |
| --- | --- | --- | --- | --- | --- | --- |
| 300 | +24 | 0.184 | 6.22×10¹⁹ | 3.25×10¹⁹ | +6.1 | −3.0 |
| 600 | +17 | 0.173 | 5.99×10¹⁹ | 3.23×10¹⁹ | +9.4 | −0.4 |
| 900 | +2 | 0.167 | 5.79×10¹⁹ | 3.27×10¹⁹ | +10.5 | +6.3 |

### Limits

The crystal conducts over twenty times worse along (0.00, 0.97, 0.24) than across it, so band transport hardly applies that way. The open shells' filling and moments are those in which this run settled, from one start. A lower state could change these values by far more than their error bars. A mesh twice as coarse, on the same density, changes the mean σ/τ by 48%, and a Fourier series smooths the places where bands cross. Spin–orbit coupling is left out. The time between collisions wasn't calculated, since that needs the coupling to phonons, so no resistivity is predicted. One time for all carriers often gives a metal's Seebeck coefficient the wrong sign.
